# Polymorphs under pressure: Na2Cu4TeCl8, polymorph S777

DFT here is VASP in r²SCAN+rVV10.

The nominal charges in Na2Cu4TeCl8 are Na +1, Cu +2, Te -2 and Cl -1.

## The polymorphs of Na2Cu4TeCl8 under pressure

Pressure favours the denser polymorph, since its free energy rises at a rate equal to its volume. All are counted from S777, which has the lowest free energy at 300 K among those calculated in DFT, though it need not have the lowest static energy. To first order, one that lies ΔF above it and differs in volume by ΔV overtakes it at P = −ΔF/ΔV, where one GPa times one Å³ is 6.2415 meV. The static energy ΔE gives a second estimate, without vibrations or the orderings' entropy.

No new runs are needed for this. A static energy is that of the polymorph's lowest state, as it was relaxed for the ranking in r²SCAN+rVV10 without a U and with spins started parallel in those that keep moments, with no spin–orbit coupling, and a volume is the mean over its states by their shares at 300 K. The free energies are those of the polymorphs' ranking, which adds the learned potential's harmonic vibrations and the orderings' entropy to DFT's energies. A relaxation settles a volume only roughly, so a ΔV within a chosen 0.5%, here 0.108 Å³/atom, is taken to leave the crossing unresolved.

| polymorph | volume (Å³/atom) | ΔV (Å³/atom) | ΔF at 300 K (meV/atom) | static ΔE (meV/atom) | crossing at 300 K (GPa) | static crossing (GPa) |
| --- | --- | --- | --- | --- | --- | --- |
| S777 | 21.669 | 0.000 | 0.00 | 0.00 | — | — |
| S1 | 22.110 | +0.441 | +21.62 | +31.87 | none | none |
| S5 | 22.053 | +0.384 | +22.58 | +33.32 | none | none |
| S4 | 22.054 | +0.385 | +22.84 | +31.08 | none | none |
| S24 | 21.907 | +0.238 | +23.87 | +34.46 | none | none |
| S39 | 22.372 | +0.703 | +24.53 | +33.26 | none | none |
| S533 | 21.765 | +0.096 | +24.82 | +34.70 | unresolved | unresolved |
| F2 | 22.311 | +0.642 | +25.90 | +36.40 | none | none |
| S6 | 22.088 | +0.419 | +25.93 | +33.87 | none | none |
| S3 | 22.517 | +0.848 | +27.65 | +35.05 | none | none |
| S14 | 22.276 | +0.607 | +30.10 | +38.69 | none | none |
| F1 | 22.709 | +1.040 | +31.10 | +41.99 | none | none |
| S75 | 22.313 | +0.644 | +31.75 | +40.67 | none | none |
| S290 | 22.450 | +0.781 | +34.20 | +43.97 | none | none |
| S954 | 22.088 | +0.419 | +37.81 | +50.28 | none | none |
| S187 | 22.544 | +0.875 | +38.15 | +45.22 | none | none |
| S199 | 21.837 | +0.168 | +39.69 | +47.93 | none | none |
| S165 | 22.078 | +0.409 | +41.46 | +50.49 | none | none |

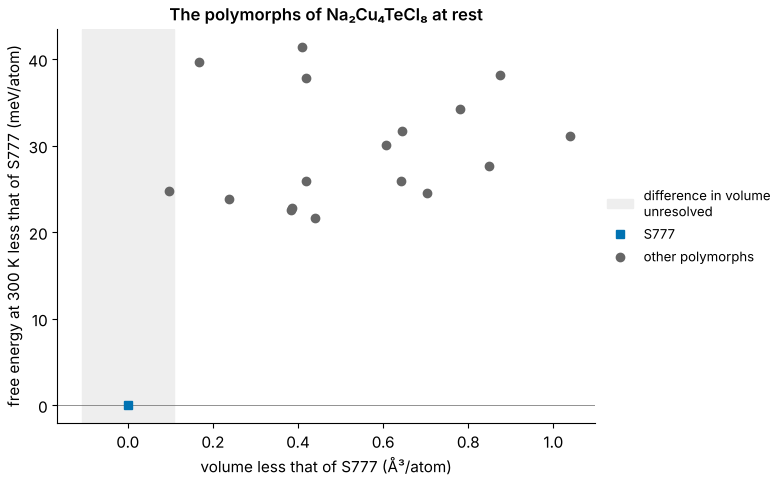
Each polymorph's free energy at 300 K against its static volume, both counted from those of S777. Pressure favours the points to the left.

First order neglects that two polymorphs may compress differently, so it holds only at a pressure that is small beside the bulk modulus. That of S777 is 33.5 GPa, and the order is followed to a fifth of it, 6.7 GPa. No polymorph that is more than 0.5% denser overtakes S777 at 300 K up to 6.7 GPa.

### How far to trust it

The thermal terms are the learned potential's and harmonic, which is poor for a polymorph with soft modes, and nothing here measures their error. The volumes are static ones at rest, so thermal expansion is left out. Only polymorphs that were calculated in DFT are compared, so a denser one that is high at rest would be missed, and so would decomposition into other compounds. The first-order comparison has no U, whose effect on that order wasn't calculated.
